# Bound pairs of defects: Sr2SnB12O21, polymorph F1

The nominal charges in Sr2SnB12O21 are Sr +2, Sn +2, B +3 and O -2.

Defects of opposite charge attract, and two antisites that undo each other can sit side by side. So the cheapest neutral exchanges or pairs of vacancies were put in one cell and relaxed, the first on its chosen site and the second on the nearest site of its kind. A vacancy near its own interstitial wasn't tried. Such a pair may heal, but where it doesn't it can be much cheaper than the two apart. Such a cell is neutral, but its dipole still meets its images. That is taken away as for two point charges, of the size that the two have when apart, in the static permittivity, and half of it joins the error bar, taken at their nominal charges if those are larger.

The supercell of 72 atoms, the settings of VASP's r²SCAN+rVV10, the formation energy and the crystal's chemical potentials are those of the native point defects. There the perfect cell's energy was −720.8383 eV, and HSE06's band edges gave E_v = 3.495 eV and a gap of 5.90 eV.

## The Sn-on-Sr antisite with the Sr-on-Sn antisite

The two sites are 4.00 Å apart in the perfect crystal. VASP printed this energy after each step of the relaxation, in eV, and then these last iterations.

```
   1 F= -.71980058E+03 E0= -.71980058E+03  d E =-.808166E-39
   1 F= -.72044185E+03 E0= -.72044185E+03  d E =-.720442E+03
   2 F= -.72013340E+03 E0= -.72013340E+03  d E =-.720133E+03
   3 F= -.72059303E+03 E0= -.72059303E+03  d E =-.720593E+03
   4 F= -.72067944E+03 E0= -.72067944E+03  d E =-.720679E+03
   5 F= -.72052829E+03 E0= -.72052829E+03  d E =-.720528E+03
   6 F= -.72075848E+03 E0= -.72075848E+03  d E =-.720758E+03
   7 F= -.72070672E+03 E0= -.72070672E+03  d E =-.720707E+03
   8 F= -.72079145E+03 E0= -.72079145E+03  d E =-.720791E+03
   9 F= -.72076053E+03 E0= -.72076053E+03  d E =-.720761E+03
  10 F= -.72080531E+03 E0= -.72080531E+03  d E =-.720805E+03
  11 F= -.72079194E+03 E0= -.72079194E+03  d E =-.720792E+03
  12 F= -.72081131E+03 E0= -.72081131E+03  d E =-.720811E+03
  13 F= -.72078596E+03 E0= -.72078596E+03  d E =-.720786E+03
  14 F= -.72081348E+03 E0= -.72081348E+03  d E =-.720813E+03
  15 F= -.72081233E+03 E0= -.72081233E+03  d E =-.720812E+03
  16 F= -.72081490E+03 E0= -.72081490E+03  d E =-.720815E+03
  17 F= -.72081125E+03 E0= -.72081125E+03  d E =-.720811E+03
  18 F= -.72081557E+03 E0= -.72081557E+03  d E =-.720816E+03
  19 F= -.72081019E+03 E0= -.72081019E+03  d E =-.720810E+03
   1 F= -.72081017E+03 E0= -.72081017E+03  d E =-.521182E-51

       N       E                     dE             d eps       ncg     rms          rms(c)
DAV:   1    -0.720810180259E+03   -0.72081E+03   -0.14228E-04   232   0.705E-02    0.138E-02
DAV:   2    -0.720810177697E+03    0.25624E-05   -0.58292E-05   232   0.312E-02    0.125E-02
DAV:   3    -0.720810172871E+03    0.48261E-05   -0.30323E-05   232   0.285E-02    0.291E-03
DAV:   4    -0.720810174029E+03   -0.11579E-05   -0.12782E-05   232   0.147E-02
   1 F= -.72081017E+03 E0= -.72081017E+03  d E =-.521182E-51

  free  energy   TOTEN  =      -720.81017403 eV
  energy  without entropy=     -720.81017403  energy(sigma->0) =     -720.81017403
```

With the other k-point the same atoms gave this.

```
   1 F= -.72070220E+03 E0= -.72070220E+03  d E =-.608591E-46
```

Among the native defects, the two relaxed states gave these values.

| State | E_defect − E_perfect (eV) | Far atoms' constant (V) | E_corr (eV) | E_f against the pure elements, at E_F = 0 (eV) |
|---|---|---|---|---|
| Sn-on-Sr antisite at 0 | −4.040 | 0.000 | 0.000 | 5.47 |
| Sr-on-Sn antisite at 0 | 4.029 | 0.000 | 0.000 | −5.48 |

The pair's cell lies −720.8102 − (−720.8383) = 0.028 eV from the perfect one, and its largest force ended at 0.157 eV/Å. The relaxation and the second sampling of k took 13 min of wall time on 16 CPU cores. Far apart the two are cheapest at charges 0 and 0, where they cost (−4.040) + (0.000) + (4.029) + (0.000) = −0.011 eV, counting each one's difference and its correction. Their binding energy is −0.011 − (0.028) = −0.04 ± 0.02 eV, where a positive value means that they attract. The error bar covers the k-points, the corrections and the three relaxations, and leaves out strain between images and the functional. An exchange adds and removes nothing, so the pair costs 0.03 eV under any conditions.

## The O vacancy with the Sr vacancy

The two sites are 2.74 Å apart in the perfect crystal. VASP printed this energy after each step of the relaxation, in eV, and then these last iterations.

```
   1 F= -.68375712E+03 E0= -.68375712E+03  d E =-.171734E-06
   1 F= -.68670488E+03 E0= -.68670488E+03  d E =-.686705E+03
   2 F= -.68786421E+03 E0= -.68786421E+03  d E =-.687864E+03
   3 F= -.68731007E+03 E0= -.68731007E+03  d E =-.687310E+03
   4 F= -.68833445E+03 E0= -.68833445E+03  d E =-.688334E+03
   5 F= -.68776489E+03 E0= -.68776489E+03  d E =-.687765E+03
   6 F= -.68855059E+03 E0= -.68855059E+03  d E =-.688551E+03
   7 F= -.68833660E+03 E0= -.68833660E+03  d E =-.688337E+03
   8 F= -.68859308E+03 E0= -.68859308E+03  d E =-.688593E+03
   9 F= -.68861216E+03 E0= -.68861216E+03  d E =-.688612E+03
  10 F= -.68856461E+03 E0= -.68856461E+03  d E =-.688565E+03
  11 F= -.68869089E+03 E0= -.68869089E+03  d E =-.688691E+03
  12 F= -.68870822E+03 E0= -.68870822E+03  d E =-.688708E+03
  13 F= -.68870443E+03 E0= -.68870443E+03  d E =-.688704E+03
  14 F= -.68871592E+03 E0= -.68871592E+03  d E =-.688716E+03
  15 F= -.68871507E+03 E0= -.68871507E+03  d E =-.688715E+03
  16 F= -.68872387E+03 E0= -.68872387E+03  d E =-.688724E+03
  17 F= -.68872509E+03 E0= -.68872509E+03  d E =-.688725E+03
  18 F= -.68874420E+03 E0= -.68874420E+03  d E =-.688744E+03
  19 F= -.68875464E+03 E0= -.68875464E+03  d E =-.688755E+03
  20 F= -.68878671E+03 E0= -.68878671E+03  d E =-.688787E+03
  21 F= -.68881548E+03 E0= -.68881548E+03  d E =-.688815E+03
  22 F= -.68880615E+03 E0= -.68880615E+03  d E =-.688806E+03
  23 F= -.68883898E+03 E0= -.68883898E+03  d E =-.688839E+03
  24 F= -.68881250E+03 E0= -.68881250E+03  d E =-.688813E+03
  25 F= -.68888869E+03 E0= -.68888869E+03  d E =-.688889E+03
  26 F= -.68884340E+03 E0= -.68884340E+03  d E =-.688843E+03
  27 F= -.68890958E+03 E0= -.68890958E+03  d E =-.688910E+03
  28 F= -.68889413E+03 E0= -.68889413E+03  d E =-.688894E+03
  29 F= -.68891369E+03 E0= -.68891369E+03  d E =-.688914E+03
  30 F= -.68889086E+03 E0= -.68889086E+03  d E =-.688891E+03
  31 F= -.68892127E+03 E0= -.68892127E+03  d E =-.688921E+03
  32 F= -.68891108E+03 E0= -.68891108E+03  d E =-.688911E+03
  33 F= -.68892557E+03 E0= -.68892557E+03  d E =-.688926E+03
  34 F= -.68890836E+03 E0= -.68890836E+03  d E =-.688908E+03
  35 F= -.68892591E+03 E0= -.68892591E+03  d E =-.688926E+03
  36 F= -.68889561E+03 E0= -.68889561E+03  d E =-.688896E+03
  37 F= -.68892870E+03 E0= -.68892870E+03  d E =-.688929E+03
  38 F= -.68892497E+03 E0= -.68892497E+03  d E =-.688925E+03
  39 F= -.68892928E+03 E0= -.68892928E+03  d E =-.688929E+03
  40 F= -.68892315E+03 E0= -.68892315E+03  d E =-.688923E+03
   1 F= -.68892315E+03 E0= -.68892315E+03  d E =-.117021E-53

       N       E                     dE             d eps       ncg     rms          rms(c)
DAV:   1    -0.688923155760E+03   -0.68892E+03   -0.83349E-05   224   0.482E-02    0.110E-02
DAV:   2    -0.688923153541E+03    0.22191E-05   -0.26453E-05   224   0.255E-02    0.842E-03
DAV:   3    -0.688923152566E+03    0.97408E-06   -0.24620E-05   224   0.255E-02    0.358E-03
DAV:   4    -0.688923152481E+03    0.85802E-07   -0.67997E-06   224   0.137E-02
   1 F= -.68892315E+03 E0= -.68892315E+03  d E =-.117021E-53

  free  energy   TOTEN  =      -688.92315248 eV
  energy  without entropy=     -688.92315248  energy(sigma->0) =     -688.92315248
```

With the other k-point the same atoms gave this.

```
   1 F= -.68879818E+03 E0= -.68879818E+03  d E =-.103827E-22
```

Among the native defects, the two relaxed states gave these values.

| State | E_defect − E_perfect (eV) | Far atoms' constant (V) | E_corr (eV) | E_f against the pure elements, at E_F = 0 (eV) |
|---|---|---|---|---|
| O vacancy at +2 | −0.848 | 0.105 | 0.222 | 0.69 |
| Sr vacancy at −2 | 32.009 | 0.342 | 1.117 | 11.30 |

The pair's cell lies −688.9231 − (−720.8383) = 31.915 eV from the perfect one, and its largest force ended at 0.189 eV/Å. The relaxation and the second sampling of k took 21 min of wall time on 16 CPU cores. Far apart the two are cheapest at charges +2 and −2, where they cost (−0.848) + (0.222) + (32.009) + (1.117) = 32.500 eV, counting each one's difference and its correction. Two such point charges attract by 1.173 eV among their images and by 1.140 eV alone, so +0.033 eV is added to the pair's cell. Their binding energy is 32.500 − (31.948) = 0.55 ± 0.52 eV, where a positive value means that they attract. The error bar covers the k-points, the corrections and the three relaxations, and leaves out strain between images and the functional. With the removed atoms returned to their reservoirs, the pair costs 2.56 eV when O-rich and 2.56 eV when O-poor.

## The O vacancy with the Sn vacancy

The two sites are 2.80 Å apart in the perfect crystal. VASP printed this energy after each step of the relaxation, in eV, and then these last iterations.

```
   1 F= -.67897836E+03 E0= -.67897590E+03  d E =-.491518E-02
   1 F= -.68237175E+03 E0= -.68237175E+03  d E =-.682372E+03
   2 F= -.68401909E+03 E0= -.68401909E+03  d E =-.684019E+03
   3 F= -.68330282E+03 E0= -.68330282E+03  d E =-.683303E+03
   4 F= -.68445134E+03 E0= -.68445134E+03  d E =-.684451E+03
   5 F= -.68374994E+03 E0= -.68374994E+03  d E =-.683750E+03
   6 F= -.68468645E+03 E0= -.68468645E+03  d E =-.684686E+03
   7 F= -.68443467E+03 E0= -.68443467E+03  d E =-.684435E+03
   8 F= -.68485521E+03 E0= -.68485521E+03  d E =-.684855E+03
   9 F= -.68495760E+03 E0= -.68495760E+03  d E =-.684958E+03
  10 F= -.68493456E+03 E0= -.68493456E+03  d E =-.684935E+03
  11 F= -.68510963E+03 E0= -.68510963E+03  d E =-.685110E+03
  12 F= -.68518190E+03 E0= -.68518190E+03  d E =-.685182E+03
  13 F= -.68518740E+03 E0= -.68518740E+03  d E =-.685187E+03
  14 F= -.68522476E+03 E0= -.68522476E+03  d E =-.685225E+03
  15 F= -.68520817E+03 E0= -.68520817E+03  d E =-.685208E+03
  16 F= -.68524733E+03 E0= -.68524733E+03  d E =-.685247E+03
  17 F= -.68519301E+03 E0= -.68519301E+03  d E =-.685193E+03
  18 F= -.68529657E+03 E0= -.68529657E+03  d E =-.685297E+03
  19 F= -.68523089E+03 E0= -.68523089E+03  d E =-.685231E+03
  20 F= -.68531220E+03 E0= -.68531220E+03  d E =-.685312E+03
  21 F= -.68529532E+03 E0= -.68529532E+03  d E =-.685295E+03
  22 F= -.68531670E+03 E0= -.68531670E+03  d E =-.685317E+03
  23 F= -.68529203E+03 E0= -.68529203E+03  d E =-.685292E+03
  24 F= -.68532051E+03 E0= -.68532051E+03  d E =-.685321E+03
  25 F= -.68531461E+03 E0= -.68531461E+03  d E =-.685315E+03
  26 F= -.68532221E+03 E0= -.68532221E+03  d E =-.685322E+03
  27 F= -.68531240E+03 E0= -.68531240E+03  d E =-.685312E+03
  28 F= -.68532321E+03 E0= -.68532321E+03  d E =-.685323E+03
  29 F= -.68530604E+03 E0= -.68530604E+03  d E =-.685306E+03
  30 F= -.68532528E+03 E0= -.68532528E+03  d E =-.685325E+03
  31 F= -.68530577E+03 E0= -.68530577E+03  d E =-.685306E+03
   1 F= -.68530576E+03 E0= -.68530576E+03  d E =-.120183E-35
   1 F= -.68532526E+03 E0= -.68532526E+03  d E =-.377861E-32

       N       E                     dE             d eps       ncg     rms          rms(c)
...
DAV:   4    -0.685335473091E+03   -0.27679E-01   -0.43252E-01   440   0.192E+00    0.846E-01
DAV:   5    -0.685326484753E+03    0.89883E-02   -0.77409E-02   512   0.940E-01    0.377E-01
DAV:   6    -0.685326531405E+03   -0.46652E-04   -0.12886E-02   456   0.334E-01    0.250E-01
DAV:   7    -0.685325081559E+03    0.14498E-02   -0.68370E-03   528   0.433E-01    0.814E-02
DAV:   8    -0.685325362709E+03   -0.28115E-03   -0.34025E-03   432   0.158E-01    0.813E-02
DAV:   9    -0.685325262341E+03    0.10037E-03   -0.38450E-04   264   0.778E-02
   1 F= -.68532526E+03 E0= -.68532526E+03  d E =-.377861E-32

  free  energy   TOTEN  =      -685.32526234 eV
  energy  without entropy=     -685.32526234  energy(sigma->0) =     -685.32526234
```

With the other k-point the same atoms gave this.

```
   1 F= -.68523035E+03 E0= -.68523035E+03  d E =-.388317E-38
```

Among the native defects, the two relaxed states gave these values.

| State | E_defect − E_perfect (eV) | Far atoms' constant (V) | E_corr (eV) | E_f against the pure elements, at E_F = 0 (eV) |
|---|---|---|---|---|
| O vacancy at +2 | −0.848 | 0.105 | 0.222 | 0.69 |
| Sn vacancy at −2 | 35.907 | 0.637 | 1.706 | 6.29 |

The pair's cell lies −685.3253 − (−720.8383) = 35.513 eV from the perfect one, and its largest force ended at 0.125 eV/Å. The relaxation and the second sampling of k took 20 min of wall time on 16 CPU cores. Far apart the two are cheapest at charges +2 and −2, where they cost (−0.848) + (0.222) + (35.907) + (1.706) = 36.988 eV, counting each one's difference and its correction. Two such point charges attract by 1.064 eV among their images and by 1.024 eV alone, so +0.039 eV is added to the pair's cell. Their binding energy is 36.988 − (35.552) = 1.44 ± 0.54 eV, where a positive value means that they attract. The error bar covers the k-points, the corrections and the three relaxations, and leaves out strain between images and the functional. With the removed atoms returned to their reservoirs, the pair costs 2.12 eV when O-rich and 2.12 eV when O-poor.

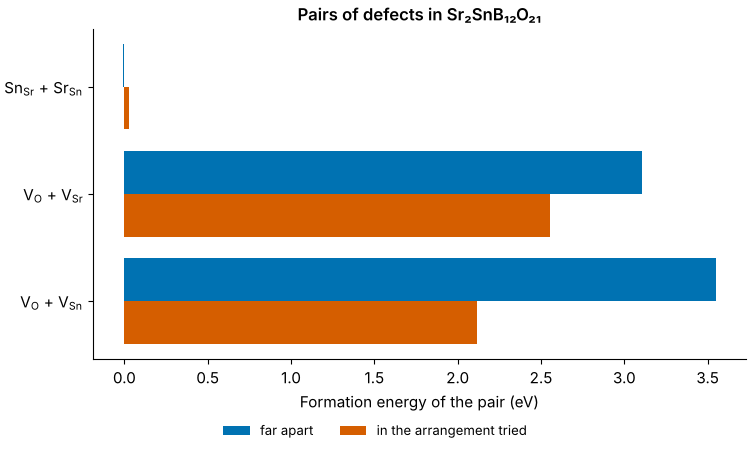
Each neutral pair's formation energy with its two defects far apart, and with the second on the nearest site of its kind to the first one's chosen site, which needn't be the closest pair in the crystal. The difference is their binding energy. A subscript is the site.

One arrangement of each pair was tried: the first defect on its chosen site, and the second on the nearest to that, which needn't be its own best. Another may bind more strongly.
